# Inelastic neutron scattering: Ba2Ge3Br16, polymorph S2

The nominal charges in Ba2Ge3Br16 are Ba +2, Ge +4 and Br -1.

The phonons here are calculated in the learned interatomic potential that was used for the structure search.

A neutron that creates a phonon loses that phonon's energy, so the scattering at each momentum transfer Q maps the spectrum. For one mode of angular frequency ω and eigenvector e, the strength is |Σ b·exp(−Q·U·Q/2)·(Q·e)/√m|²·(n + 1)·ħ/(2ω). Σ runs over the primitive cell's N atoms, b is the natural element's coherent scattering length in pymatgen's table, U the atom's mean square displacement, m its mass and n the mode's occupation. The dynamical matrix is taken at Q with the atoms' positions in its phases, so e already holds the phase factor through which the atoms interfere. S(Q, E) is the sum of the strengths in an energy bin, averaged over the directions of Q, and divided by N and by the bin's width. Modes under 0.1 THz are left out.

## Polymorph S2

The phonons are the learned potential's, from a supercell of 1176 atoms. In each of 40 shells of Q, 0.25 1/Å thick, 100 vectors were drawn at random. The table gives S(Q, E) in thousandths of fm² per meV and atom, averaged over ranges of Q in 1/Å. Empty rows are skipped. Below the optical modes the scattering comes from few of the vectors, and is the least sure. Warming fills the low modes, but its thermal factor also weakens every one-phonon line, so the warm spectrum can lie under the cold one at high energies.

| Energy (meV) | 20 K, Q 0 to 2 | 20 K, Q 2 to 4 | 20 K, Q 4 to 6 | 20 K, Q 6 to 8 | 20 K, Q 8 to 10 | 300 K, Q 2 to 10 |
| --- | --- | --- | --- | --- | --- | --- |
| 0.0 to 1.1 | 7.1 | 86.3 | 128.9 | 324.6 | 544.3 | 531.9 |
| 1.1 to 2.3 | 33.6 | 281.6 | 599.5 | 1109.5 | 1625.4 | 1304.7 |
| 2.3 to 3.4 | 46.1 | 360.4 | 803.7 | 1376.8 | 1928.3 | 1225.2 |
| 3.4 to 4.5 | 33.8 | 282.1 | 633.9 | 1095.4 | 1540.9 | 784.1 |
| 4.5 to 5.6 | 21.7 | 161.0 | 395.7 | 672.2 | 954.9 | 434.0 |
| 5.6 to 6.8 | 11.4 | 85.5 | 205.5 | 356.9 | 514.0 | 215.4 |
| 6.8 to 7.9 | 1.2 | 11.7 | 31.6 | 54.0 | 81.5 | 43.4 |
| 7.9 to 9.0 | 1.5 | 16.9 | 39.9 | 77.8 | 107.9 | 51.5 |
| 9.0 to 10.2 | 5.2 | 33.1 | 83.3 | 143.8 | 182.3 | 39.4 |
| 10.2 to 11.3 | 11.9 | 78.2 | 194.5 | 333.3 | 460.2 | 120.9 |
| 11.3 to 12.4 | 4.2 | 27.9 | 73.0 | 130.3 | 194.2 | 68.4 |
| 12.4 to 13.5 | 4.3 | 29.7 | 74.8 | 132.4 | 199.0 | 61.4 |
| 13.5 to 14.7 | 8.0 | 112.0 | 242.2 | 435.3 | 640.5 | 141.5 |
| 14.7 to 15.8 | 3.9 | 28.3 | 68.6 | 122.6 | 177.0 | 48.4 |
| 15.8 to 16.9 | 1.1 | 6.4 | 15.8 | 27.4 | 42.1 | 12.0 |
| 16.9 to 18.1 | 1.0 | 5.0 | 13.3 | 21.0 | 30.5 | 9.2 |
| 28.2 to 29.3 | 2.7 | 14.4 | 38.3 | 67.1 | 95.0 | 11.9 |
| 39.5 to 40.6 | 2.5 | 9.6 | 32.1 | 53.5 | 72.2 | 10.5 |
| 40.6 to 41.8 | 3.3 | 12.5 | 40.4 | 67.6 | 88.5 | 12.1 |
| 41.8 to 42.9 | 3.5 | 12.4 | 41.2 | 68.2 | 93.1 | 13.1 |
| 42.9 to 44.0 | 0.7 | 3.0 | 9.9 | 16.2 | 22.6 | 3.1 |

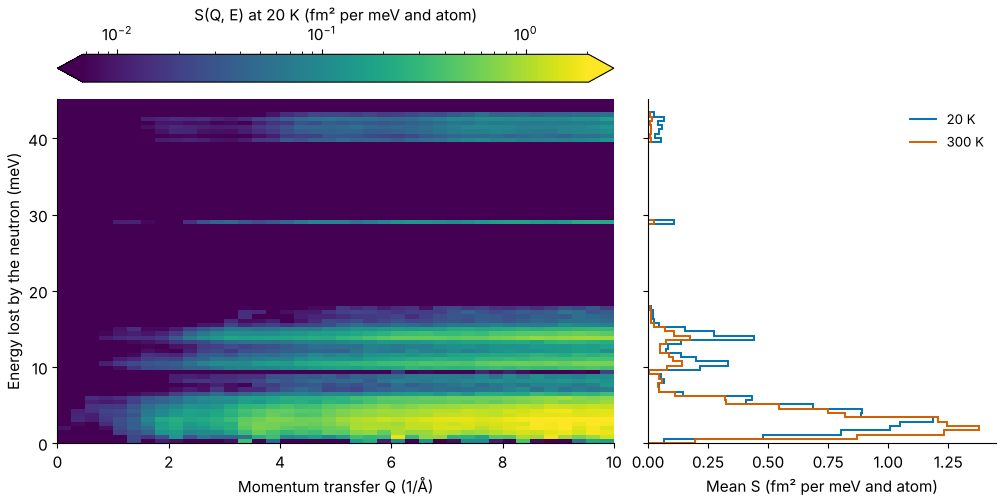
The coherent one-phonon scattering by a powder of S2 at 20 K (left, on a logarithmic scale), and its mean over Q from 2 to 10 1/Å at two temperatures (right). The speckle comes from sampling 100 vectors in each shell of Q.

These are the peaks of the mean spectrum at 20 K. A peak is a bin, 0.56 meV wide, that stands over three combined standard errors above the dip between it and any higher one. The search starts after the first bin that lies wholly above 0.1 THz, and at most the ten highest are listed.

| Energy (meV) | THz | S (fm² per meV and atom) | Standard error of S over ten batches of directions |
| --- | --- | --- | --- |
| 3.1 | 0.75 | 1.1858 | ±0.0180 |
| 5.9 | 1.43 | 0.4341 | ±0.0044 |
| 8.2 | 1.98 | 0.0669 | ±0.0020 |
| 10.4 | 2.52 | 0.3348 | ±0.0042 |
| 13.8 | 3.34 | 0.4408 | ±0.0041 |
| 29.1 | 7.03 | 0.1074 | ±0.0011 |
| 39.8 | 9.62 | 0.0539 | ±0.0015 |
| 41.5 | 10.03 | 0.0571 | ±0.0009 |
| 42.6 | 10.30 | 0.0671 | ±0.0011 |

## Limits

As a test, six supercells were drawn from the harmonic phonons' own distribution of displacements, with zero-point motion. This is the rms force that the harmonic constants miss in them, as a share of the whole, at the first of 100, 300 and 600 K where it passes 40%. The test's supercell is smaller than the phonons', and has harmonic constants of its own. A large share need not shift an element's mean frequency much.

| T (K) | All atoms of S2 | Ge | Br | Ba |
| --- | --- | --- | --- | --- |
| 300 | 43% | 32% | 49% | 37% |

The bars cover the sampling alone. Incoherent scattering, absorption, scattering by several phonons and the modes' widths are left out, as is which Q and E an instrument can reach. In S2 43% of the rms force at 300 K isn't harmonic, so its values at that temperature and above are rough. No separate long-range electric term is added to the phonons, so the splitting of longitudinal from transverse optical modes is missing at Γ and rough near it.
